# Raman spectrum: MoXeO3, polymorph S227

The nominal charges in MoXeO3 are Mo +4, Xe +2 and O -2.

## The Raman tensors

A vibration scatters light if it changes the polarisability. The modes are from r²SCAN+rVV10. Third-order perturbation theory in r²SCAN, in our DFT code, gives how a shift of each atom changes the cell's polarisability. It bounds its own error by the change between its k-meshes and by a sum rule.

It returned these slopes of the polarisability in Å², for a shift of each atom along each axis, and 0.602 Å² as the bound on any one's error. They were then made to sum to zero over the atoms, and averaged over the symmetry.

| Atom | Shift | xx | yy | zz | yz | xz | xy |
| --- | --- | --- | --- | --- | --- | --- | --- |
| O1 | x | -1.3736 | -5.1255 | -0.7664 | 0.4931 | -0.2206 | -0.0937 |
| O1 | y | 0.3634 | 6.3609 | 0.1397 | -3.2595 | -1.1443 | -0.7201 |
| O1 | z | -0.8961 | -4.1586 | -1.8443 | -0.4004 | 0.0179 | -0.2842 |
| O2 | x | 1.4359 | 4.8953 | 1.9424 | 0.3818 | -0.2053 | -0.1432 |
| O2 | y | 0.2584 | 5.6272 | 0.8427 | 3.0154 | -0.5442 | 0.1621 |
| O2 | z | -0.0650 | 2.6304 | -0.5750 | 2.0721 | 0.5180 | 0.0670 |
| O3 | x | -19.6263 | -16.5529 | -6.7819 | -0.4160 | 0.1998 | -0.1077 |
| O3 | y | -0.4604 | -0.4861 | 0.2988 | 0.9904 | 0.1516 | -4.1264 |
| O3 | z | 0.1491 | 0.8347 | -1.7601 | 0.1173 | -3.0003 | 0.0726 |
| O4 | x | 19.6263 | 16.5529 | 6.7819 | 0.4160 | -0.1998 | 0.1077 |
| O4 | y | 0.4604 | 0.4861 | -0.2988 | -0.9904 | -0.1516 | 4.1264 |
| O4 | z | -0.1491 | -0.8347 | 1.7601 | -0.1173 | 3.0003 | -0.0726 |
| O5 | x | -0.5033 | -6.4889 | -5.1913 | -0.6028 | 2.7789 | -0.2107 |
| O5 | y | -0.2808 | -3.2245 | -3.9304 | 4.0783 | 0.2496 | -2.2723 |
| O5 | z | 2.3402 | 16.3314 | 35.9227 | 1.3044 | -3.6677 | -0.3566 |
| O6 | x | 0.5033 | 6.4889 | 5.1913 | 0.6028 | -2.7789 | 0.2107 |
| O6 | y | 0.2808 | 3.2245 | 3.9304 | -4.0783 | -0.2496 | 2.2723 |
| O6 | z | -2.3402 | -16.3314 | -35.9227 | -1.3044 | 3.6677 | 0.3566 |
| O7 | x | 1.3736 | 5.1255 | 0.7664 | -0.4931 | 0.2206 | 0.0937 |
| O7 | y | -0.3634 | -6.3609 | -0.1397 | 3.2595 | 1.1443 | 0.7201 |
| O7 | z | 0.8961 | 4.1586 | 1.8443 | 0.4004 | -0.0179 | 0.2842 |
| O8 | x | -1.4359 | -4.8953 | -1.9424 | -0.3818 | 0.2053 | 0.1432 |
| O8 | y | -0.2584 | -5.6272 | -0.8427 | -3.0154 | 0.5442 | -0.1621 |
| O8 | z | 0.0650 | -2.6304 | 0.5750 | -2.0721 | -0.5180 | -0.0670 |
| O9 | x | -0.6909 | -7.1371 | -7.9001 | -0.0967 | 3.0528 | -0.2167 |
| O9 | y | -0.3847 | -3.4051 | -2.9497 | 4.9535 | 0.1911 | -1.9765 |
| O9 | z | 2.4074 | 21.1633 | 42.6124 | 0.9331 | -4.5003 | -0.2825 |
| O10 | x | 0.6909 | 7.1371 | 7.9001 | 0.0967 | -3.0528 | 0.2167 |
| O10 | y | 0.3847 | 3.4051 | 2.9497 | -4.9535 | -0.1911 | 1.9765 |
| O10 | z | -2.4074 | -21.1633 | -42.6124 | -0.9331 | 4.5003 | 0.2825 |
| O11 | x | 12.7671 | 8.3593 | 5.2106 | 0.2690 | 0.4278 | 0.0878 |
| O11 | y | 0.3259 | 0.9355 | -0.5240 | -1.8661 | -0.1186 | 2.4106 |
| O11 | z | -0.3238 | -1.6938 | 1.2836 | -0.2932 | 2.0513 | 0.0522 |
| O12 | x | -12.7671 | -8.3593 | -5.2106 | -0.2690 | -0.4278 | -0.0878 |
| O12 | y | -0.3259 | -0.9355 | 0.5240 | 1.8661 | 0.1186 | -2.4106 |
| O12 | z | 0.3238 | 1.6938 | -1.2836 | 0.2932 | -2.0513 | -0.0522 |
| O13 | x | -1.4359 | -4.8953 | -1.9424 | 0.3818 | 0.2053 | -0.1432 |
| O13 | y | 0.2584 | 5.6272 | 0.8427 | -3.0154 | -0.5442 | -0.1621 |
| O13 | z | 0.0650 | -2.6304 | 0.5750 | 2.0721 | -0.5180 | 0.0670 |
| O14 | x | 1.3736 | 5.1255 | 0.7664 | 0.4931 | 0.2206 | -0.0937 |
| O14 | y | 0.3634 | 6.3609 | 0.1397 | 3.2595 | -1.1443 | 0.7201 |
| O14 | z | 0.8961 | 4.1586 | 1.8443 | -0.4004 | -0.0179 | -0.2842 |
| O15 | x | -19.6263 | -16.5529 | -6.7819 | 0.4160 | 0.1998 | 0.1077 |
| O15 | y | 0.4604 | 0.4861 | -0.2988 | 0.9904 | -0.1516 | -4.1264 |
| O15 | z | 0.1491 | 0.8347 | -1.7601 | -0.1173 | -3.0003 | -0.0726 |
| O16 | x | 19.6263 | 16.5529 | 6.7819 | -0.4160 | -0.1998 | -0.1077 |
| O16 | y | -0.4604 | -0.4861 | 0.2988 | -0.9904 | 0.1516 | 4.1264 |
| O16 | z | -0.1491 | -0.8347 | 1.7601 | 0.1173 | 3.0003 | 0.0726 |
| O17 | x | -0.5033 | -6.4889 | -5.1913 | 0.6028 | 2.7789 | 0.2107 |
| O17 | y | 0.2808 | 3.2245 | 3.9304 | 4.0783 | -0.2496 | -2.2723 |
| O17 | z | 2.3402 | 16.3314 | 35.9227 | -1.3044 | -3.6677 | 0.3566 |
| O18 | x | 0.5033 | 6.4889 | 5.1913 | -0.6028 | -2.7789 | -0.2107 |
| O18 | y | -0.2808 | -3.2245 | -3.9304 | -4.0783 | 0.2496 | 2.2723 |
| O18 | z | -2.3402 | -16.3314 | -35.9227 | 1.3044 | 3.6677 | -0.3566 |
| O19 | x | 1.4359 | 4.8953 | 1.9424 | -0.3818 | -0.2053 | 0.1432 |
| O19 | y | -0.2584 | -5.6272 | -0.8427 | 3.0154 | 0.5442 | 0.1621 |
| O19 | z | -0.0650 | 2.6304 | -0.5750 | -2.0721 | 0.5180 | -0.0670 |
| O20 | x | -1.3736 | -5.1255 | -0.7664 | -0.4931 | -0.2206 | 0.0937 |
| O20 | y | -0.3634 | -6.3609 | -0.1397 | -3.2595 | 1.1443 | -0.7201 |
| O20 | z | -0.8961 | -4.1586 | -1.8443 | 0.4004 | 0.0179 | 0.2842 |
| O21 | x | -0.6909 | -7.1371 | -7.9001 | 0.0967 | 3.0528 | 0.2167 |
| O21 | y | 0.3847 | 3.4051 | 2.9497 | 4.9535 | -0.1911 | -1.9765 |
| O21 | z | 2.4074 | 21.1633 | 42.6124 | -0.9331 | -4.5003 | 0.2825 |
| O22 | x | 0.6909 | 7.1371 | 7.9001 | -0.0967 | -3.0528 | -0.2167 |
| O22 | y | -0.3847 | -3.4051 | -2.9497 | -4.9535 | 0.1911 | 1.9765 |
| O22 | z | -2.4074 | -21.1633 | -42.6124 | 0.9331 | 4.5003 | -0.2825 |
| O23 | x | 12.7671 | 8.3593 | 5.2106 | -0.2690 | 0.4278 | -0.0878 |
| O23 | y | -0.3259 | -0.9355 | 0.5240 | -1.8661 | 0.1186 | 2.4106 |
| O23 | z | -0.3238 | -1.6938 | 1.2836 | 0.2932 | 2.0513 | -0.0522 |
| O24 | x | -12.7671 | -8.3593 | -5.2106 | 0.2690 | -0.4278 | 0.0878 |
| O24 | y | 0.3259 | 0.9355 | -0.5240 | 1.8661 | -0.1186 | -2.4106 |
| O24 | z | 0.3238 | 1.6938 | -1.2836 | -0.2932 | -2.0513 | 0.0522 |
| Mo1 | x | 7.3818 | -6.9757 | -2.5058 | -0.1169 | 0.6268 | -0.0326 |
| Mo1 | y | 0.1318 | -2.6818 | -5.7544 | -0.6213 | 0.5326 | -1.5742 |
| Mo1 | z | 0.6596 | 10.6681 | 36.1546 | 0.2911 | -2.8250 | -0.4245 |
| Mo2 | x | -7.3818 | 6.9757 | 2.5058 | 0.1169 | -0.6268 | 0.0326 |
| Mo2 | y | -0.1318 | 2.6818 | 5.7544 | 0.6213 | -0.5326 | 1.5742 |
| Mo2 | z | -0.6596 | -10.6681 | -36.1546 | -0.2911 | 2.8250 | 0.4245 |
| Mo3 | x | 15.8123 | 8.7115 | -3.3476 | 0.5006 | 2.0108 | -0.0275 |
| Mo3 | y | -0.1027 | -3.5346 | -4.7889 | 6.7125 | 0.9175 | 0.3863 |
| Mo3 | z | 2.2625 | 22.8797 | 45.4561 | 1.1757 | -3.6956 | -0.0872 |
| Mo4 | x | -15.8123 | -8.7115 | 3.3476 | -0.5006 | -2.0108 | 0.0275 |
| Mo4 | y | 0.1027 | 3.5346 | 4.7889 | -6.7125 | -0.9175 | -0.3863 |
| Mo4 | z | -2.2625 | -22.8797 | -45.4561 | -1.1757 | 3.6956 | 0.0872 |
| Mo5 | x | 7.3818 | -6.9757 | -2.5058 | 0.1169 | 0.6268 | 0.0326 |
| Mo5 | y | -0.1318 | 2.6818 | 5.7544 | -0.6213 | -0.5326 | -1.5742 |
| Mo5 | z | 0.6596 | 10.6681 | 36.1546 | -0.2911 | -2.8250 | 0.4245 |
| Mo6 | x | -7.3818 | 6.9757 | 2.5058 | -0.1169 | -0.6268 | -0.0326 |
| Mo6 | y | 0.1318 | -2.6818 | -5.7544 | 0.6213 | 0.5326 | 1.5742 |
| Mo6 | z | -0.6596 | -10.6681 | -36.1546 | 0.2911 | 2.8250 | -0.4245 |
| Mo7 | x | 15.8123 | 8.7115 | -3.3476 | -0.5006 | 2.0108 | 0.0275 |
| Mo7 | y | 0.1027 | 3.5346 | 4.7889 | 6.7125 | -0.9175 | 0.3863 |
| Mo7 | z | 2.2625 | 22.8797 | 45.4561 | -1.1757 | -3.6956 | 0.0872 |
| Mo8 | x | -15.8123 | -8.7115 | 3.3476 | 0.5006 | -2.0108 | -0.0275 |
| Mo8 | y | -0.1027 | -3.5346 | -4.7889 | -6.7125 | 0.9175 | -0.3863 |
| Mo8 | z | -2.2625 | -22.8797 | -45.4561 | 1.1757 | 3.6956 | -0.0872 |
| Xe1 | x | 1.7866 | 0.3125 | -0.3532 | 0.0661 | 0.3003 | 0.0659 |
| Xe1 | y | 0.0752 | -0.0121 | 0.0232 | -0.0476 | 0.0635 | 0.0220 |
| Xe1 | z | 0.3535 | 0.0106 | -0.1446 | 0.0418 | -0.3848 | 0.1068 |
| Xe2 | x | -1.7866 | -0.3125 | 0.3532 | -0.0661 | -0.3003 | -0.0659 |
| Xe2 | y | -0.0752 | 0.0121 | -0.0232 | 0.0476 | -0.0635 | -0.0220 |
| Xe2 | z | -0.3535 | -0.0106 | 0.1446 | -0.0418 | 0.3848 | -0.1068 |
| Xe3 | x | 1.5556 | 0.0300 | -0.2615 | 0.0791 | 0.6457 | -0.1114 |
| Xe3 | y | 0.0243 | 0.1940 | -0.2918 | -0.1745 | 0.1432 | -0.1413 |
| Xe3 | z | 0.5653 | 0.2010 | -0.2490 | -0.2619 | -0.3613 | 0.0224 |
| Xe4 | x | -1.5556 | -0.0300 | 0.2615 | -0.0791 | -0.6457 | 0.1114 |
| Xe4 | y | -0.0243 | -0.1940 | 0.2918 | 0.1745 | -0.1432 | 0.1413 |
| Xe4 | z | -0.5653 | -0.2010 | 0.2490 | 0.2619 | 0.3613 | -0.0224 |
| Xe5 | x | 1.7866 | 0.3125 | -0.3532 | -0.0661 | 0.3003 | -0.0659 |
| Xe5 | y | -0.0752 | 0.0121 | -0.0232 | -0.0476 | -0.0635 | 0.0220 |
| Xe5 | z | 0.3535 | 0.0106 | -0.1446 | -0.0418 | -0.3848 | -0.1068 |
| Xe6 | x | -1.7866 | -0.3125 | 0.3532 | 0.0661 | -0.3003 | 0.0659 |
| Xe6 | y | 0.0752 | -0.0121 | 0.0232 | 0.0476 | 0.0635 | -0.0220 |
| Xe6 | z | -0.3535 | -0.0106 | 0.1446 | 0.0418 | 0.3848 | 0.1068 |
| Xe7 | x | 1.5556 | 0.0300 | -0.2615 | -0.0791 | 0.6457 | 0.1114 |
| Xe7 | y | -0.0243 | -0.1940 | 0.2918 | -0.1745 | -0.1432 | -0.1413 |
| Xe7 | z | 0.5653 | 0.2010 | -0.2490 | 0.2619 | -0.3613 | -0.0224 |
| Xe8 | x | -1.5556 | -0.0300 | 0.2615 | 0.0791 | -0.6457 | -0.1114 |
| Xe8 | y | 0.0243 | 0.1940 | -0.2918 | 0.1745 | 0.1432 | 0.1413 |
| Xe8 | z | -0.5653 | -0.2010 | 0.2490 | -0.2619 | 0.3613 | 0.0224 |

Summing over the atoms with a mode's eigenvector, over the roots of the masses, gives its Raman tensor, in Å²/√amu. A degenerate mode has one for each partner.

| cm⁻¹ | Symmetry | xx | yy | zz | yz | xz | xy |
| --- | --- | --- | --- | --- | --- | --- | --- |
| 16.3 | Ag | 0.035 | 0.002 | -0.014 | 0.000 | -0.082 | 0.000 |
| 17.9 | Ag | -0.044 | -0.038 | 0.106 | 0.000 | 0.023 | 0.000 |
| 27.2 | Bg | 0.000 | 0.000 | 0.000 | 0.019 | 0.000 | 0.047 |
| 28.0 | Bg | 0.000 | 0.000 | 0.000 | 0.014 | 0.000 | 0.039 |
| 30.7 | Ag | -0.036 | -0.002 | -0.001 | 0.000 | -0.071 | 0.000 |
| 35.9 | Bg | 0.000 | 0.000 | 0.000 | -0.020 | 0.000 | 0.113 |
| 36.0 | Ag | 0.293 | 0.024 | -0.082 | 0.000 | 0.020 | 0.000 |
| 41.4 | Bg | 0.000 | 0.000 | 0.000 | -0.062 | 0.000 | 0.220 |
| 45.1 | Ag | 0.163 | 0.071 | 0.108 | 0.000 | 0.022 | 0.000 |
| 48.9 | Ag | -0.232 | -0.065 | 0.033 | 0.000 | -0.078 | 0.000 |
| 55.2 | Bg | 0.000 | 0.000 | 0.000 | 0.050 | 0.000 | -0.057 |
| 56.6 | Ag | -0.062 | -0.044 | -0.312 | 0.000 | 0.258 | 0.000 |
| 59.0 | Bg | 0.000 | 0.000 | 0.000 | -0.014 | 0.000 | 0.002 |
| 69.2 | Bg | 0.000 | 0.000 | 0.000 | 0.047 | 0.000 | -0.013 |
| 71.5 | Bg | 0.000 | 0.000 | 0.000 | 0.015 | 0.000 | -0.007 |
| 73.7 | Bg | 0.000 | 0.000 | 0.000 | -0.103 | 0.000 | 0.364 |
| 78.1 | Ag | 0.049 | 0.343 | 0.336 | 0.000 | -0.006 | 0.000 |
| 85.5 | Bg | 0.000 | 0.000 | 0.000 | 0.019 | 0.000 | 0.014 |
| 93.5 | Ag | -0.416 | -0.471 | -1.309 | 0.000 | -0.056 | 0.000 |
| 102.0 | Ag | -0.370 | -0.385 | -0.154 | 0.000 | 0.193 | 0.000 |
| 120.4 | Ag | -0.011 | 0.547 | 0.161 | 0.000 | -0.209 | 0.000 |
| 124.4 | Bg | 0.000 | 0.000 | 0.000 | 0.206 | 0.000 | 0.120 |
| 157.3 | Ag | -0.121 | 0.039 | 0.009 | 0.000 | -0.099 | 0.000 |
| 163.1 | Ag | -0.402 | 0.608 | 1.067 | 0.000 | -0.790 | 0.000 |
| 170.9 | Bg | 0.000 | 0.000 | 0.000 | -0.039 | 0.000 | 0.247 |
| 180.4 | Bg | 0.000 | 0.000 | 0.000 | -0.570 | 0.000 | 1.174 |
| 209.5 | Bg | 0.000 | 0.000 | 0.000 | -0.596 | 0.000 | 2.179 |
| 223.7 | Ag | -0.278 | -0.457 | -0.312 | 0.000 | -0.722 | 0.000 |
| 231.1 | Bg | 0.000 | 0.000 | 0.000 | 0.044 | 0.000 | 0.323 |
| 242.7 | Ag | -0.019 | 0.074 | -0.148 | 0.000 | -0.073 | 0.000 |
| 258.3 | Ag | -0.531 | -0.130 | 0.477 | 0.000 | -0.360 | 0.000 |
| 261.7 | Bg | 0.000 | 0.000 | 0.000 | -0.657 | 0.000 | 0.319 |
| 275.7 | Ag | 0.248 | -0.709 | -0.731 | 0.000 | 0.024 | 0.000 |
| 286.5 | Bg | 0.000 | 0.000 | 0.000 | 1.668 | 0.000 | -0.781 |
| 288.4 | Ag | -0.247 | 0.824 | 1.347 | 0.000 | -0.174 | 0.000 |
| 297.1 | Bg | 0.000 | 0.000 | 0.000 | 1.985 | 0.000 | -0.683 |
| 315.7 | Bg | 0.000 | 0.000 | 0.000 | 1.412 | 0.000 | -0.466 |
| 316.1 | Ag | -0.955 | -1.412 | -2.483 | 0.000 | -0.832 | 0.000 |
| 333.2 | Ag | -0.047 | -0.891 | 0.326 | 0.000 | -0.177 | 0.000 |
| 361.9 | Ag | -0.330 | -1.478 | 2.128 | 0.000 | 1.638 | 0.000 |
| 364.0 | Bg | 0.000 | 0.000 | 0.000 | -0.162 | 0.000 | 0.222 |
| 369.8 | Bg | 0.000 | 0.000 | 0.000 | -0.301 | 0.000 | -0.163 |
| 370.7 | Ag | -0.836 | -2.421 | 0.902 | 0.000 | 0.653 | 0.000 |
| 385.4 | Bg | 0.000 | 0.000 | 0.000 | 0.023 | 0.000 | -0.500 |
| 404.2 | Ag | -0.056 | -0.357 | -0.092 | 0.000 | -0.275 | 0.000 |
| 408.9 | Bg | 0.000 | 0.000 | 0.000 | 0.635 | 0.000 | -0.161 |
| 421.3 | Ag | -0.562 | -0.663 | -1.638 | 0.000 | 0.494 | 0.000 |
| 429.6 | Bg | 0.000 | 0.000 | 0.000 | 2.623 | 0.000 | -0.237 |
| 656.6 | Ag | 0.120 | 1.090 | 0.986 | 0.000 | -0.264 | 0.000 |
| 668.1 | Bg | 0.000 | 0.000 | 0.000 | -1.645 | 0.000 | -0.052 |
| 762.9 | Ag | 1.289 | -11.069 | -20.839 | 0.000 | 2.659 | 0.000 |
| 810.0 | Bg | 0.000 | 0.000 | 0.000 | -0.347 | 0.000 | 0.090 |
| 853.8 | Ag | -4.091 | 1.781 | 5.343 | 0.000 | -0.858 | 0.000 |
| 866.9 | Ag | -3.186 | -7.724 | -20.529 | 0.000 | 1.940 | 0.000 |
| 898.1 | Bg | 0.000 | 0.000 | 0.000 | 0.113 | 0.000 | -0.096 |
| 956.1 | Bg | 0.000 | 0.000 | 0.000 | 0.016 | 0.000 | 0.026 |
| 971.3 | Ag | 7.530 | 10.755 | 7.117 | 0.000 | -0.661 | 0.000 |
| 1027.7 | Bg | 0.000 | 0.000 | 0.000 | 0.233 | 0.000 | 0.017 |
| 1033.8 | Bg | 0.000 | 0.000 | 0.000 | 0.390 | 0.000 | 0.104 |
| 1034.9 | Ag | -8.132 | -6.900 | -3.800 | 0.000 | 0.079 | 0.000 |

## The lines of a powder

A powder sees only a tensor's mean a and its anisotropy γ, summed in squares over any partners. The activity, here for each primitive cell, is 45a² + 7γ², and the depolarisation ratio is 3γ²/(45a² + 4γ²), which is 0.75 unless the mode keeps the whole symmetry. For the strongest line, at 763 cm⁻¹ (Ag), a² = 104.1652 and γ² = 390.1427 Å⁴/amu, so 45a² + 7γ² = 7418.43. A line's area is the activity times (ν₀ − ν)⁴ (n + 1)/ν, where ν₀ is the laser's 18,797 cm⁻¹ and n is the mode's occupation, here 0.026 at 300 K. As the share of the light that is sent straight back, this line's is 701 × 10⁻⁹ per cm and steradian.

| cm⁻¹ | Symmetry | a² | γ² | Activity (Å⁴/amu) | Depolarisation | Area (strongest = 100) | Kinetic energy and motion |
| --- | --- | --- | --- | --- | --- | --- | --- |
| 16.3 | Ag | 0.0001 | 0.0221 | 0.157 | 0.73 | 1.5 | Xe 100% |
| 17.9 | Ag | 0.0001 | 0.0232 | 0.165 | 0.73 | 1.3 | Xe 100% |
| 27.2 | Bg | 0 | 0.0077 | 0.0539 | 0.75 | 0.2 | Xe 90% |
| 28.0 | Bg | 0 | 0.0052 | 0.0365 | 0.75 | 0.1 | Xe 98% |
| 30.7 | Ag | 0.0002 | 0.0165 | 0.123 | 0.67 | 0.3 | Xe 99% |
| 35.9 | Bg | 0 | 0.0395 | 0.277 | 0.75 | 0.6 | Xe 56%, O 37% |
| 36.0 | Ag | 0.0061 | 0.113 | 1.07 | 0.47 | 2.2 | Xe 100% |
| 41.4 | Bg | 0 | 0.157 | 1.10 | 0.75 | 1.7 | O 53%, Mo 26%, Xe 20% |
| 45.1 | Ag | 0.0130 | 0.0078 | 0.639 | 0.04 | 0.9 | Xe 99% |
| 48.9 | Ag | 0.0077 | 0.0723 | 0.854 | 0.34 | 1.0 | Xe 100% |
| 55.2 | Bg | 0 | 0.0172 | 0.120 | 0.75 | 0.1 | Xe 60%, O 35% |
| 56.6 | Ag | 0.0194 | 0.268 | 2.75 | 0.41 | 2.4 | Mo 66%, O 32% |
| 59.0 | Bg | 0 | 0.0006 | 0.0043 | 0.75 | 0.0 | Xe 73%, O 24% |
| 69.2 | Bg | 0 | 0.0070 | 0.0492 | 0.75 | 0.0 | Xe 96% |
| 71.5 | Bg | 0 | 0.0008 | 0.0057 | 0.75 | 0.0 | Xe 99% |
| 73.7 | Bg | 0 | 0.428 | 3.00 | 0.75 | 1.6 | O 58%, Mo 40% |
| 78.1 | Ag | 0.0588 | 0.0848 | 3.24 | 0.09 | 1.5 | Mo 71%, O 29% |
| 85.5 | Bg | 0 | 0.0017 | 0.0119 | 0.75 | 0.0 | Mo 65%, O 30% |
| 93.5 | Ag | 0.536 | 0.760 | 29.4 | 0.08 | 10.1 | O 56%, Mo 44% |
| 102.0 | Ag | 0.0919 | 0.162 | 5.27 | 0.10 | 1.5 | Mo 54%, O 45% |
| 120.4 | Ag | 0.0540 | 0.375 | 5.06 | 0.29 | 1.1 | O 58%, Mo 42% |
| 124.4 | Bg | 0 | 0.171 | 1.20 | 0.75 | 0.2 | O 86% |
| 157.3 | Ag | 0.0006 | 0.0514 | 0.386 | 0.66 | 0.1 | O 95% |
| 163.1 | Ag | 0.180 | 3.57 | 33.1 | 0.48 | 4.3 | Mo 56%, O 44% |
| 170.9 | Bg | 0 | 0.187 | 1.31 | 0.75 | 0.2 | Mo 65%, O 35% |
| 180.4 | Bg | 0 | 5.11 | 35.8 | 0.75 | 3.9 | Mo 56%, O 44% |
| 209.5 | Bg | 0 | 15.3 | 107 | 0.75 | 9.1 | O 84%, Mo 16% |
| 223.7 | Ag | 0.122 | 1.59 | 16.6 | 0.40 | 1.3 | O 92% |
| 231.1 | Bg | 0 | 0.319 | 2.23 | 0.75 | 0.2 | O 65%, Mo 35% |
| 242.7 | Ag | 0.0010 | 0.0533 | 0.417 | 0.62 | 0.0 | O 82%, Mo 18% |
| 258.3 | Ag | 0.0038 | 1.16 | 8.31 | 0.72 | 0.5 | O 86% |
| 261.7 | Bg | 0 | 1.60 | 11.2 | 0.75 | 0.7 | Mo 56%, O 44% |
| 275.7 | Ag | 0.158 | 0.939 | 13.7 | 0.26 | 0.8 | O 74%, Mo 26% |
| 286.5 | Bg | 0 | 10.2 | 71.3 | 0.75 | 3.7 | O 87% |
| 288.4 | Ag | 0.412 | 2.07 | 33.0 | 0.23 | 1.7 | O 91% |
| 297.1 | Bg | 0 | 13.2 | 92.5 | 0.75 | 4.6 | O 88% |
| 315.7 | Bg | 0 | 6.64 | 46.4 | 0.75 | 2.1 | O 92% |
| 316.1 | Ag | 2.61 | 3.92 | 145 | 0.09 | 6.5 | O 92% |
| 333.2 | Ag | 0.0416 | 1.26 | 10.7 | 0.55 | 0.4 | O 79%, Mo 21% |
| 361.9 | Ag | 0.0114 | 18.2 | 128 | 0.74 | 4.7 | O 83%, Mo 17% |
| 364.0 | Bg | 0 | 0.227 | 1.59 | 0.75 | 0.1 | O 88% |
| 369.8 | Bg | 0 | 0.351 | 2.46 | 0.75 | 0.1 | O 94% |
| 370.7 | Ag | 0.616 | 9.57 | 94.7 | 0.43 | 3.4 | O 83%, Mo 17% |
| 385.4 | Bg | 0 | 0.751 | 5.26 | 0.75 | 0.2 | O 86% |
| 404.2 | Ag | 0.0283 | 0.308 | 3.43 | 0.37 | 0.1 | O 54%, Mo 46% |
| 408.9 | Bg | 0 | 1.29 | 9.00 | 0.75 | 0.3 | O 86% |
| 421.3 | Ag | 0.911 | 1.79 | 53.5 | 0.11 | 1.6 | O 97% |
| 429.6 | Bg | 0 | 20.8 | 146 | 0.75 | 4.2 | O 53%, Mo 47% |
| 656.6 | Ag | 0.536 | 1.06 | 31.6 | 0.11 | 0.5 | O 83%, Mo 17%; stretches Mo–O |
| 668.1 | Bg | 0 | 8.12 | 56.9 | 0.75 | 0.9 | O 83%, Mo 17%; stretches Mo–O |
| 762.9 | Ag | 104 | 390 | 7418 | 0.19 | 100.0 | O 88%; stretches Mo–O |
| 810.0 | Bg | 0 | 0.386 | 2.70 | 0.75 | 0.0 | O 83%, Mo 17%; stretches Mo–O |
| 853.8 | Ag | 1.02 | 70.3 | 538 | 0.64 | 6.3 | O 85%, Mo 15%; stretches Mo–O |
| 866.9 | Ag | 110 | 254 | 6720 | 0.13 | 77.1 | O 87%; stretches Mo–O |
| 898.1 | Bg | 0 | 0.0662 | 0.463 | 0.75 | 0.0 | O 85%, Mo 15%; stretches Mo–O |
| 956.1 | Bg | 0 | 0.0028 | 0.0198 | 0.75 | 0.0 | O 85%; stretches Mo–O |
| 971.3 | Ag | 71.7 | 13.2 | 3319 | 0.01 | 33.0 | O 97%; stretches Mo–O |
| 1027.7 | Bg | 0 | 0.164 | 1.15 | 0.75 | 0.0 | O 92%; stretches Mo–O |
| 1033.8 | Bg | 0 | 0.489 | 3.43 | 0.75 | 0.0 | O 92%; stretches Mo–O |
| 1034.9 | Ag | 39.4 | 15.0 | 1878 | 0.02 | 17.2 | O 88%; stretches Mo–O |

The Raman tensors are static ones, which hold for a laser well below the crystal's electronic transitions. On its k-mesh, r²SCAN+rVV10 gives 1.51 eV for both the gap and the smallest direct gap. The r²SCAN run for the field gives a gap of 1.50 eV on its own mesh. HSE06 gives 2.18 eV, on the mesh of its run in a field. The laser's 2.33 eV is above every gap calculated here, so the crystal is likely to absorb the light and scatter it resonantly.

These gaps are only a guide to where absorption starts, since semilocal functionals tend to make gaps too small, a k-mesh can miss the band edges, and excitons are left out. The modes' frequencies and symmetries don't depend on the laser, but the strengths are those of scattering far from resonance, and a spectrum measured with this laser may have different ones.

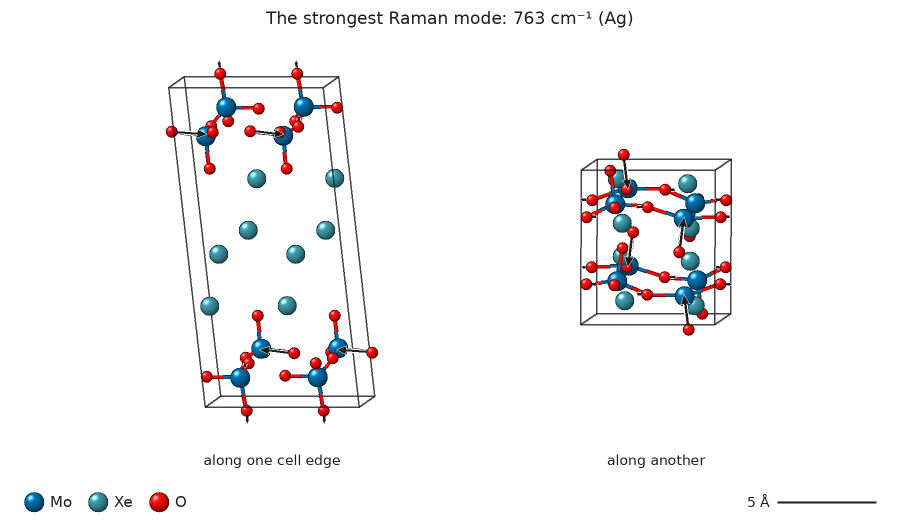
The strongest Raman mode of polymorph S227 of MoXeO3, at 763 cm⁻¹ (Ag). Its kinetic energy and motion: O 88%; stretches Mo–O. The arrows give the atoms' displacements, much enlarged and seen along two edges of the cell. Those under 15% of the largest are left out.

With each line a Lorentzian of 6 cm⁻¹, an assumed width, the spectrum's peaks are as follows, in % of the tallest.

| cm⁻¹ | Height |
| --- | --- |
| 17 | 2.8 |
| 36 | 3.6 |
| 41 | 3.1 |
| 56 | 3.0 |
| 74 | 2.5 |
| 78 | 2.6 |
| 94 | 10.4 |
| 120 | 1.4 |
| 163 | 4.5 |
| 180 | 4.2 |
| 210 | 9.3 |
| 224 | 1.8 |
| 261 | 1.1 |
| 276 | 1.4 |
| 287 | 5.6 |
| 297 | 5.3 |
| 316 | 8.8 |
| 333 | 0.9 |
| 362 | 5.2 |
| 370 | 4.0 |
| 384 | 0.5 |
| 409 | 0.6 |
| 422 | 2.2 |
| 430 | 4.4 |
| 657 | 0.7 |
| 668 | 1.1 |
| 763 | 100.0 |
| 854 | 10.4 |
| 867 | 77.4 |
| 971 | 33.1 |
| 1035 | 17.4 |

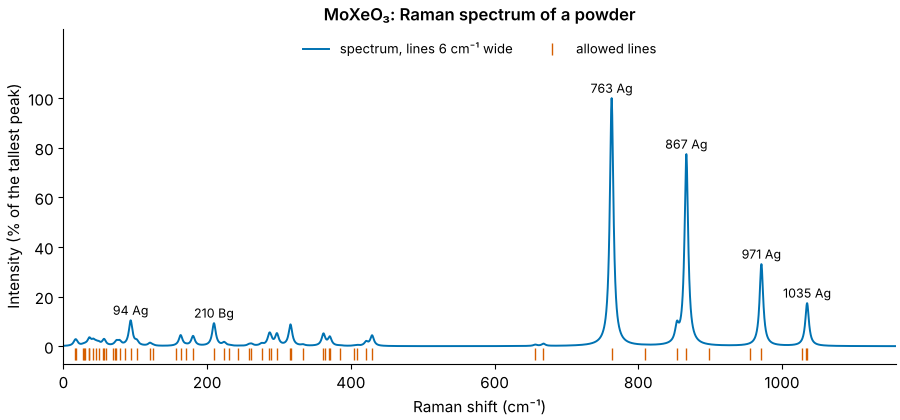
The Stokes Raman spectrum of a powder of polymorph S227 of MoXeO3, for a laser at 532 nm and 300 K, with resonance left out, with an assumed width of 6 cm⁻¹. The ticks mark every real line that symmetry allows.

## Error bars

The program's bound of 0.602 Å² is 1% of the largest slope, 45.5 Å². An area goes as a slope's square, so the strongest lines' areas are within about 3%, and weak lines' less well.

The error bars are numerical, and rounded up. They leave out the functional's own error, which is usually the larger, and all effects of temperature.

```
Our DFT code, r²SCAN, the Raman tensors by third-order perturbation theory: 40 atoms (P2_1/c at rest), 4×3×2 k-points, 500 eV, 4.6 min on one NVIDIA GB200 GPU
```

## Limits

The polarisability is the static one. Widths are assumed, and overtones and longitudinal lines are left out.
